# Growing a film: the amorphous limit and substrates: Hf8GaMo4, polymorph F3

Hf8GaMo4 is treated as an alloy, with no charges.

Five copies of S1, of 104 atoms each, were melted in the learned potential at 3200 K, which is superheated and no melting point, and held there for 8 ps. Each liquid was relaxed as it stood, and also cooled from 2400 to 640 K at 55 K/ps and then relaxed.

To melt it, the crystal was expanded and heated in steps. The slowest element's mean square displacement in each step, as the median of the five, and then in each held liquid over its second half:
```
1200 K  0.12 Å²
1600 K  0.17 Å²
2000 K  0.24 Å²
2500 K  0.41 Å²
3200 K  4.64 Å²
in the liquids: 15.0 13.1 11.7 15.4 11.5 Å²
```

Energies in meV/atom at 0 K. Strongest Bragg peak (S1 has 0.80; above 0.5 not counted as a glass).
```
melt  quench   E - E(S1)  V/V(S1)  Bragg peak
   1  at once     +217.2     1.00        0.21
   2  at once     +205.6     0.99        0.19
   3  at once     +183.5     0.99        0.31
   4  at once     +192.6     1.00        0.23
   5  at once     +206.4     1.00        0.17
   1  cooled      +182.4     1.00        0.22
   2  cooled      +167.3     1.00        0.27
   3  cooled      +147.7     0.99        0.20
   4  cooled      +157.4     1.00        0.29
   5  cooled      +153.5     1.00        0.30
at once: 5 glasses, lowest +183.5, mean +201.1, standard deviation 13.1
cooled: 5 glasses, lowest +147.7, mean +161.7, standard deviation 13.6
```

The samples are small and were cooled in picoseconds, so a real amorphous film would lie lower, and the limit is an upper bound. The standard deviation is between melts, and leaves out the error of the potential. Only lattices were compared, with nothing calculated of the interface or of reactions at it. Matches in large cells often arise by chance.

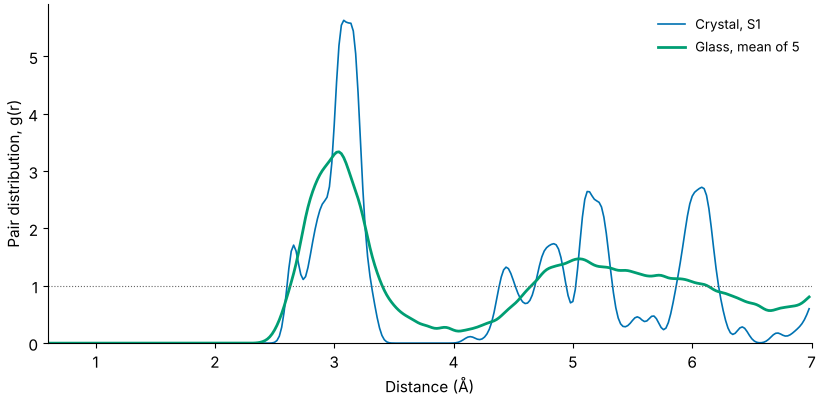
The pair distribution of all atoms in S1 and in the cooled glasses, broadened by 0.05 Å.

Each close polymorph's matches follow. Planes are indexed in the conventional cell on the first line, and a positive strain stretches the film.

```
F3: C2, a b c 5.314 9.171 10.542, angles 90.0 103.2 90.0, from DFT, at this ordering's positions with shared sites taken as one
substrate  face        film plane  cells, film:substrate  area (Å²)  film's strains (%)
SiC        (0 0 0 1)   (0 0 1)                       1:3       24.5  +0.55 +0.19
LaAlO3     (0 0 0 1)   (0 0 1)                       1:1       24.8  +1.06 +0.70
AlN        (0 0 0 1)   (0 0 1)                       1:3       25.0  +1.45 +1.09
Ge         (1 1 1)     (1 1 -1)                      2:8      110.7  -0.12 -1.02
GaAs       (1 1 1)     (1 1 -1)                      2:8      110.6  -0.20 -1.10
substrates that match: 5 of 29
```

```
S5: P1, a b c 5.299 5.300 30.663, angles 87.2 87.3 60.2, from DFT
substrate  face        film plane  cells, film:substrate  area (Å²)  film's strains (%)
SiC        (0 0 0 1)   (0 0 1)                       1:3       24.5  +0.59 +0.09
LaAlO3     (0 0 0 1)   (0 0 1)                       1:1       24.8  +1.10 +0.60
AlN        (0 0 0 1)   (0 0 1)                       1:3       25.0  +1.49 +0.99
substrates that match: 3 of 29
```

```
F1: Cmcm, a b c 8.397 14.688 8.261, angles 90.0 90.0 90.0, from DFT, at this ordering's positions with shared sites taken as one
substrate  face        film plane  cells, film:substrate  area (Å²)  film's strains (%)
Pt         (1 1 1)     (0 0 1)                       1:9       60.1  -0.75 -1.73
InP        (1 1 1)     (0 0 1)                       1:4       60.0  -0.86 -1.83
Al2O3      (0 0 0 1)   (0 0 1)                       1:3       58.6  -2.03 -2.99
MgO        (0 0 1)     (0 1 0)                       1:8       70.1  +1.36 -0.28
ZnO        (0 0 0 1)   (0 0 1)                       1:7       63.3  +1.80 +0.80
LiF        (0 0 1)     (0 1 0)                       1:9       71.2  +2.13 +0.47
substrates that match: 7 of 29, the first 6 shown
```

```
F2: C2/m, a b c 17.079 3.331 17.399, angles 90.0 90.1 90.0, from DFT, at this ordering's positions with shared sites taken as one
substrate  face        film plane  cells, film:substrate  area (Å²)  film's strains (%)
ZnO        (0 0 0 1)   (0 0 1)                       1:3       27.1  -1.70 -2.99
GaP        (1 1 1)     (1 0 0)                       2:9      115.3  +0.01 -0.53
Cu         (1 1 1)     (1 0 0)                      2:21      115.3  +0.01 -0.53
Si         (1 1 1)     (1 0 0)                       2:9      115.1  -0.08 -0.61
CaF2       (1 1 1)     (1 0 0)                       2:9      114.2  -0.48 -1.01
TiO2       (1 1 0)     (1 0 0)                       2:6      114.8  +1.77 -2.70
substrates that match: 6 of 29
```

Those substrates' conventional cells, in Å, as relaxed in r²SCAN+rVV10:
```
SiC      P6_3mc    3.074 3.074 10.063
LaAlO3   R-3c      5.351 5.351 13.075
AlN      P6_3mc    3.101 3.101 4.969
Ge       Fd-3m     5.654 5.654 5.654
GaAs     F-43m     5.649 5.649 5.649
Pt       Fm-3m     3.929 3.929 3.929
InP      F-43m     5.887 5.887 5.887
Al2O3    R-3c      4.750 4.750 12.962
MgO      Fm-3m     4.187 4.187 4.187
ZnO      P6_3mc    3.231 3.231 5.201
LiF      Fm-3m     3.977 3.977 3.977
GaP      F-43m     5.439 5.439 5.439
Cu       Fm-3m     3.561 3.561 3.561
Si       Fd-3m     5.434 5.434 5.434
CaF2     Fm-3m     5.413 5.413 5.413
TiO2     P4_2/mnm  4.583 4.583 2.951
```
